# Growing a film: the amorphous limit and substrates: K4TaNbVSbO12, polymorph S14

The nominal charges in K4TaNbVSbO12 are K +1, Ta +5, Nb +5, V +5, Sb +5 and O -2.

Five copies of S1, of 120 atoms each, were melted in the learned potential at 4000 K, which is superheated and no melting point, and held there for 8 ps. Each liquid was relaxed as it stood, and also cooled from 3000 to 800 K at 68.8 K/ps and then relaxed.

To melt it, the crystal was expanded and heated in steps. The slowest element's mean square displacement in each step, as the median of the five, and then in each held liquid over its second half:
```
1200 K  0.12 Å²
1600 K  0.20 Å²
2000 K  0.25 Å²
2500 K  0.32 Å²
3200 K  0.64 Å²
4000 K  4.57 Å²
in the liquids: 9.5 13.1 14.0 11.1 10.9 Å²
```

Energies in meV/atom at 0 K. Strongest Bragg peak (S1 has 0.99; above 0.5 not counted as a glass). Share of the nominal anions bonded to another one.
```
melt  quench   E - E(S1)  V/V(S1)  Bragg peak  paired anions
   1  at once     +208.1     1.33        0.12           0.08
   2  at once     +214.2     1.39        0.13           0.08
   3  at once     +245.9     1.38        0.13           0.11
   4  at once     +177.7     1.35        0.12           0.03
   5  at once     +186.0     1.38        0.16           0.06
   1  cooled      +107.6     1.36        0.11           0.03
   2  cooled      +137.3     1.40        0.18           0.03
   3  cooled      +125.0     1.39        0.15           0.03
   4  cooled      +130.0     1.37        0.16           0.03
   5  cooled      +141.8     1.35        0.13           0.06
at once: 5 glasses, lowest +177.7, mean +206.4, standard deviation 26.8
cooled: 5 glasses, lowest +107.6, mean +128.3, standard deviation 13.3
```

The samples are small and were cooled in picoseconds, so a real amorphous film would lie lower, and the limit is an upper bound. The standard deviation is between melts, and leaves out the error of the potential. Only lattices were compared, with nothing calculated of the interface or of reactions at it. Matches in large cells often arise by chance. The glasses have more bonds between anions than the crystal, so they aren't quite the same compound in another arrangement.

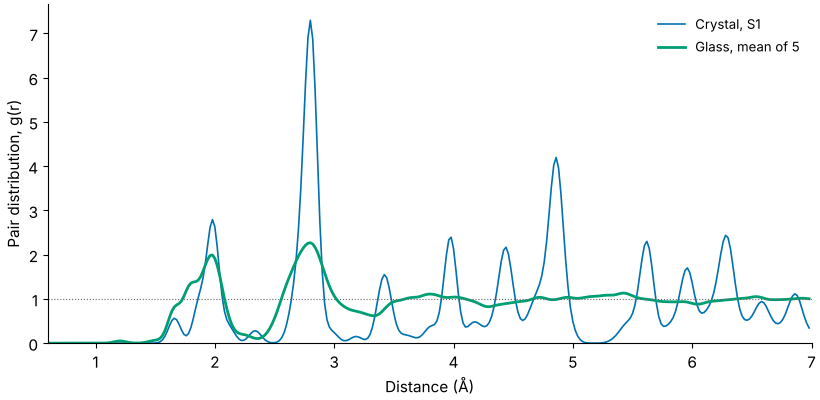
The pair distribution of all atoms in S1 and in the cooled glasses, broadened by 0.05 Å.

Each close polymorph's matches follow. Planes are indexed in the conventional cell on the first line, and a positive strain stretches the film.

```
S14: Amm2, a b c 15.571 5.615 5.649, angles 90.0 90.0 90.0, from DFT, at this ordering's positions with shared sites taken as one
substrate  face        film plane  cells, film:substrate  area (Å²)  film's strains (%)
KTaO3      (0 0 1)     (1 0 0)                       1:1       15.9  +0.28 -0.31
LiF        (0 0 1)     (1 0 0)                       1:2       15.8  +0.16 -0.43
GaAs       (0 0 1)     (1 0 0)                       1:1       16.0  +0.60 +0.02
Ge         (0 0 1)     (1 0 0)                       1:1       16.0  +0.69 +0.10
NaCl       (0 0 1)     (1 0 0)                       1:1       15.4  -1.15 -1.72
SrTiO3     (0 0 1)     (1 0 0)                       1:1       15.2  -1.86 -2.43
substrates that match: 8 of 29, the first 6 shown
```

```
F2: P1, a b c 5.616 5.631 16.835, angles 89.7 87.2 89.8, from DFT, at this ordering's positions with shared sites taken as one
substrate  face        film plane  cells, film:substrate  area (Å²)  film's strains (%)
LiF        (0 0 1)     (0 0 1)                       1:4       31.6  +0.26 -0.24
KTaO3      (0 0 1)     (0 0 1)                       1:2       31.7  +0.38 -0.12
GaAs       (0 0 1)     (0 0 1)                       1:2       31.9  +0.71 +0.20
Ge         (0 0 1)     (0 0 1)                       1:2       32.0  +0.79 +0.29
NaCl       (0 0 1)     (0 0 1)                       1:2       30.8  -1.04 -1.54
MgAl2O4    (0 0 1)     (0 0 1)                       1:1       32.5  +1.65 +1.14
substrates that match: 9 of 29, the first 6 shown
```

```
F3: P1, a b c 5.618 8.881 16.790, angles 92.2 90.5 107.9, from DFT, at this ordering's positions with shared sites taken as one
substrate  face        film plane  cells, film:substrate  area (Å²)  film's strains (%)
LiF        (0 0 1)     (0 0 1)                       1:6       47.5  +0.44 -0.48
KTaO3      (0 0 1)     (0 0 1)                       1:3       47.6  +0.56 -0.36
GaAs       (0 0 1)     (0 0 1)                       1:3       47.9  +0.88 -0.04
Ge         (0 0 1)     (0 0 1)                       1:3       48.0  +0.97 +0.05
NaCl       (0 0 1)     (0 0 1)                       1:3       46.2  -0.87 -1.78
SrTiO3     (0 0 1)     (0 0 1)                       1:3       45.6  -1.59 -2.48
substrates that match: 8 of 29, the first 6 shown
```

Those substrates' conventional cells, in Å, as relaxed in r²SCAN+rVV10:
```
KTaO3    Pm-3m     3.982 3.982 3.982
LiF      Fm-3m     3.977 3.977 3.977
GaAs     F-43m     5.649 5.649 5.649
Ge       Fd-3m     5.654 5.654 5.654
NaCl     Fm-3m     5.551 5.551 5.551
SrTiO3   Pm-3m     3.897 3.897 3.897
MgAl2O4  Fd-3m     8.064 8.064 8.064
```
